# Permittivity and Born charges: RbCu2BO3, polymorph S3

The nominal charges in RbCu2BO3 are Rb +1, Cu +1, B +3 and O -2.

## The electrons' response

A steady field polarises the electrons while the nuclei stay where they are. Density-functional perturbation theory gives that response, local fields included, here in r²SCAN in our DFT code, starting from a mesh of 4×4×3 k-points. The cell is the one that was relaxed for the vibrations, in r²SCAN+rVV10, and the axes are its Cartesian ones. The gap in this run is 1.91 eV.

It printed the following, with the sites numbered from 0 in the order B1, B2, B3, B4, O1, O2, O3, O4, O5, O6, O7, O8, O9, O10, O11, O12, Cu1, Cu2, Cu3, Cu4, Cu5, Cu6, Cu7, Cu8, Rb1, Rb2, Rb3, Rb4.

```
  ε∞ (high-frequency dielectric tensor):
        3.237341     0.000000     0.000000
        0.000000     3.382316     0.000000
        0.000000     0.000000     3.878234
  Born effective charges Z* (e; rows j = field, columns β = displacement):
    site 0:
         0.65739   -1.00635   -0.49872
        -0.67688    3.08468    0.54683
        -0.20416   -0.46758    2.76578
    site 1:
         0.65739    1.00635    0.49872
         0.67688    3.08468    0.54683
         0.20416   -0.46758    2.76578
    site 2:
         0.65739   -1.00635    0.49872
        -0.67688    3.08468   -0.54683
         0.20416    0.46758    2.76578
    site 3:
         0.65739    1.00635   -0.49872
         0.67688    3.08468   -0.54683
        -0.20416    0.46758    2.76578
    site 4:
        -1.03420    0.84478   -0.25867
         0.54482   -2.69008    0.53924
        -0.14027    0.27967   -1.42807
    site 5:
        -1.03420   -0.84478    0.25867
        -0.54482   -2.69008    0.53924
         0.14027    0.27967   -1.42807
    site 6:
        -0.57874   -0.49322   -0.27355
        -0.11779   -2.04214   -0.49627
        -0.08708   -0.42413   -1.87298
    site 7:
        -0.93308    0.33731   -0.35848
         0.20021   -1.52260    0.60384
        -0.10904   -0.02781   -2.44758
    site 8:
        -0.93308   -0.33731    0.35848
        -0.20021   -1.52260    0.60384
         0.10904   -0.02781   -2.44758
    site 9:
        -0.57874    0.49322    0.27355
         0.11779   -2.04214   -0.49627
         0.08708   -0.42413   -1.87298
    site 10:
        -0.57874   -0.49322    0.27355
        -0.11779   -2.04214    0.49627
         0.08708    0.42413   -1.87298
    site 11:
        -0.93308    0.33731    0.35848
         0.20021   -1.52260   -0.60384
         0.10904    0.02781   -2.44758
    site 12:
        -0.57874    0.49322   -0.27355
         0.11779   -2.04214    0.49627
        -0.08708    0.42413   -1.87298
    site 13:
        -0.93308   -0.33731   -0.35848
        -0.20021   -1.52260   -0.60384
        -0.10904    0.02781   -2.44758
    site 14:
        -1.03420    0.84478    0.25867
         0.54482   -2.69008   -0.53924
         0.14027   -0.27967   -1.42807
    site 15:
        -1.03420   -0.84478   -0.25867
        -0.54482   -2.69008   -0.53924
        -0.14027   -0.27967   -1.42807
    site 16:
         0.34175    0.00000    0.00000
         0.00000    0.20374    0.28981
         0.00000    0.31867    1.57185
    site 17:
         0.15126    0.00000    0.00000
         0.00000    0.89762   -0.62635
         0.00000   -0.55194    1.10556
    site 18:
         0.34175    0.00000    0.00000
         0.00000    0.20374   -0.28981
         0.00000   -0.31867    1.57185
    site 19:
         0.15126    0.00000    0.00000
         0.00000    0.89762    0.62635
         0.00000    0.55194    1.10556
    site 20:
         0.14459    0.35476    0.01145
         0.23973    1.46885    0.23168
        -0.01806    0.24250    0.43088
    site 21:
         0.14459   -0.35476   -0.01145
        -0.23973    1.46885    0.23168
         0.01806    0.24250    0.43088
    site 22:
         0.14459    0.35476   -0.01145
         0.23973    1.46885   -0.23168
         0.01806   -0.24250    0.43088
    site 23:
         0.14459   -0.35476    0.01145
        -0.23973    1.46885   -0.23168
        -0.01806   -0.24250    0.43088
    site 24:
         1.49755   -0.14458   -0.06202
        -0.12190    1.15061   -0.03669
        -0.04854   -0.10353    1.21327
    site 25:
         1.49755   -0.14458    0.06202
        -0.12190    1.15061    0.03669
         0.04854    0.10353    1.21327
    site 26:
         1.49755    0.14458   -0.06202
         0.12190    1.15061    0.03669
        -0.04854    0.10353    1.21327
    site 27:
         1.49755    0.14458    0.06202
         0.12190    1.15061   -0.03669
         0.04854   -0.10353    1.21327
  Z* charge neutrality: 1.335e-2 e pre-enforcement
  solved inside a basis spanned on kpoints, on 4×4×4 k-points, taken by the longest dipole's decay: ε∞ is read to err by 1.7e-2, Z* by 1.1e-1 e
```

From the change between its meshes, our DFT code puts the error of ε∞ at 0.017 and that of the charges at 0.11 e.

The principal values of the electronic permittivity ε∞ are 3.237, 3.382 and 3.878, with a mean of 3.499. Their square roots, 1.799, 1.839 and 1.969, are the refractive indices well below the gap and above the vibrations.

## Born charges

A Born charge Z*(αβ) is the dipole along α that appears for each Å that the atom moves along β, which is also the force along β in a field along α. The charges have to sum to zero over the cell. Our DFT code's raw ones missed that by 0.013 e, which it took off itself. The printed tensors come to the following in e, for one atom of each site:

| Site | Atoms | Mean | Principal values of the symmetric part |
| --- | --- | --- | --- |
| B1 | 4 | 2.169 | 0.35 2.77 3.38 |
| O1 | 4 | -1.717 | -3.07 -1.31 -0.78 |
| O3 | 4 | -1.498 | -2.49 -1.49 -0.51 |
| O4 | 4 | -1.634 | -2.59 -1.50 -0.82 |
| Cu1 | 2 | 0.706 | 0.14 0.34 1.64 |
| Cu2 | 2 | 0.718 | 0.15 0.40 1.60 |
| Cu5 | 4 | 0.681 | 0.07 0.39 1.58 |
| Rb1 | 4 | 1.287 | 1.06 1.26 1.55 |

The mean Born charges are +2.17 on B (nominally +3), -1.62 on O (nominally -2), +0.70 on Cu (nominally +1) and +1.29 on Rb (nominally +1). A Born charge differs from the ion's own charge because electrons shift along the bonds as their lengths change. The nominal charges are only those assumed for the formula, and needn't be the ions' own.

## The lattice's part

In a slow field the ions move too, along the modes that were calculated for the vibrations at Γ. A mode with the mass-weighted eigenvector e has the dipole p(α) = Σ Z*(αβ) e(β)/√m, summed over the atoms, and adds 4π(e²/4πε₀) p(α) p(β)/(V ω²) to the permittivity, where e²/4πε₀ = 14.400 eV Å.

For the mode that adds most, at 63 cm⁻¹ (B2), |p|² is 0.03831 e²/amu, ω² is 0.01443 eV/Å²/amu and V is 447.55 Å³. So it adds 4π × 14.400 × 0.03831/(447.55 × 0.01443) = 1.073 to the trace, or 0.358 to the mean. All the real modes that carry a dipole follow.

| cm⁻¹ | Symmetry | Dipole p (e/√amu) | Δε xx | yy | zz | yz | xz | xy | Mean |
| --- | --- | --- | --- | --- | --- | --- | --- | --- | --- |
| 43.1 | B3 | -0.0171 0.0000 0.0000 | 0.017 | 0.000 | 0.000 | 0.000 | 0.000 | 0.000 | 0.006 |
| 44.1 | B1 | 0.0000 0.0000 -0.0796 | 0.000 | 0.000 | 0.358 | 0.000 | 0.000 | 0.000 | 0.119 |
| 51.0 | B2 | 0.0000 -0.0344 0.0000 | 0.000 | 0.050 | 0.000 | 0.000 | 0.000 | 0.000 | 0.017 |
| 55.3 | B2 | 0.0000 0.0806 0.0000 | 0.000 | 0.233 | 0.000 | 0.000 | 0.000 | 0.000 | 0.078 |
| 58.3 | B1 | 0.0000 0.0000 -0.0324 | 0.000 | 0.000 | 0.034 | 0.000 | 0.000 | 0.000 | 0.011 |
| 60.7 | B3 | -0.0927 0.0000 0.0000 | 0.256 | 0.000 | 0.000 | 0.000 | 0.000 | 0.000 | 0.085 |
| 62.7 | B2 | 0.0000 -0.1957 0.0000 | 0.000 | 1.073 | 0.000 | 0.000 | 0.000 | 0.000 | 0.358 |
| 73.4 | B1 | 0.0000 0.0000 0.0891 | 0.000 | 0.000 | 0.162 | 0.000 | 0.000 | 0.000 | 0.054 |
| 79.2 | B2 | 0.0000 0.0299 0.0000 | 0.000 | 0.016 | 0.000 | 0.000 | 0.000 | 0.000 | 0.005 |
| 89.2 | B3 | -0.1182 0.0000 0.0000 | 0.193 | 0.000 | 0.000 | 0.000 | 0.000 | 0.000 | 0.064 |
| 103.5 | B1 | 0.0000 0.0000 0.2549 | 0.000 | 0.000 | 0.667 | 0.000 | 0.000 | 0.000 | 0.222 |
| 109.9 | B3 | 0.1060 0.0000 0.0000 | 0.102 | 0.000 | 0.000 | 0.000 | 0.000 | 0.000 | 0.034 |
| 111.6 | B2 | 0.0000 -0.0880 0.0000 | 0.000 | 0.068 | 0.000 | 0.000 | 0.000 | 0.000 | 0.023 |
| 117.0 | B1 | 0.0000 0.0000 0.0058 | 0.000 | 0.000 | 0.000 | 0.000 | 0.000 | 0.000 | 0.000 |
| 120.0 | B3 | -0.0451 0.0000 0.0000 | 0.015 | 0.000 | 0.000 | 0.000 | 0.000 | 0.000 | 0.005 |
| 120.8 | B2 | 0.0000 -0.0007 0.0000 | 0.000 | 0.000 | 0.000 | 0.000 | 0.000 | 0.000 | 0.000 |
| 127.7 | B3 | 0.1593 0.0000 0.0000 | 0.171 | 0.000 | 0.000 | 0.000 | 0.000 | 0.000 | 0.057 |
| 128.3 | B1 | 0.0000 0.0000 -0.0108 | 0.000 | 0.000 | 0.001 | 0.000 | 0.000 | 0.000 | 0.000 |
| 130.1 | B2 | 0.0000 0.0976 0.0000 | 0.000 | 0.062 | 0.000 | 0.000 | 0.000 | 0.000 | 0.021 |
| 130.5 | B1 | 0.0000 0.0000 0.0103 | 0.000 | 0.000 | 0.001 | 0.000 | 0.000 | 0.000 | 0.000 |
| 141.8 | B2 | 0.0000 0.1235 0.0000 | 0.000 | 0.083 | 0.000 | 0.000 | 0.000 | 0.000 | 0.028 |
| 150.1 | B2 | 0.0000 0.0412 0.0000 | 0.000 | 0.008 | 0.000 | 0.000 | 0.000 | 0.000 | 0.003 |
| 151.0 | B1 | 0.0000 0.0000 0.1129 | 0.000 | 0.000 | 0.062 | 0.000 | 0.000 | 0.000 | 0.021 |
| 168.4 | B3 | -0.0929 0.0000 0.0000 | 0.034 | 0.000 | 0.000 | 0.000 | 0.000 | 0.000 | 0.011 |
| 170.9 | B1 | 0.0000 0.0000 0.1673 | 0.000 | 0.000 | 0.105 | 0.000 | 0.000 | 0.000 | 0.035 |
| 186.4 | B2 | 0.0000 -0.1059 0.0000 | 0.000 | 0.035 | 0.000 | 0.000 | 0.000 | 0.000 | 0.012 |
| 189.0 | B1 | 0.0000 0.0000 -0.0064 | 0.000 | 0.000 | 0.000 | 0.000 | 0.000 | 0.000 | 0.000 |
| 191.4 | B2 | 0.0000 -0.1718 0.0000 | 0.000 | 0.089 | 0.000 | 0.000 | 0.000 | 0.000 | 0.030 |
| 205.9 | B3 | -0.3935 0.0000 0.0000 | 0.402 | 0.000 | 0.000 | 0.000 | 0.000 | 0.000 | 0.134 |
| 215.3 | B1 | 0.0000 0.0000 -0.0027 | 0.000 | 0.000 | 0.000 | 0.000 | 0.000 | 0.000 | 0.000 |
| 227.3 | B2 | 0.0000 -0.0828 0.0000 | 0.000 | 0.015 | 0.000 | 0.000 | 0.000 | 0.000 | 0.005 |
| 238.6 | B3 | -0.3748 0.0000 0.0000 | 0.271 | 0.000 | 0.000 | 0.000 | 0.000 | 0.000 | 0.090 |
| 265.8 | B3 | 0.0707 0.0000 0.0000 | 0.008 | 0.000 | 0.000 | 0.000 | 0.000 | 0.000 | 0.003 |
| 282.5 | B1 | 0.0000 0.0000 0.0961 | 0.000 | 0.000 | 0.013 | 0.000 | 0.000 | 0.000 | 0.004 |
| 334.7 | B3 | 0.1349 0.0000 0.0000 | 0.018 | 0.000 | 0.000 | 0.000 | 0.000 | 0.000 | 0.006 |
| 373.3 | B3 | 0.0670 0.0000 0.0000 | 0.004 | 0.000 | 0.000 | 0.000 | 0.000 | 0.000 | 0.001 |
| 394.4 | B1 | 0.0000 0.0000 -0.6704 | 0.000 | 0.000 | 0.318 | 0.000 | 0.000 | 0.000 | 0.106 |
| 397.6 | B2 | 0.0000 0.1268 0.0000 | 0.000 | 0.011 | 0.000 | 0.000 | 0.000 | 0.000 | 0.004 |
| 461.5 | B1 | 0.0000 0.0000 0.2001 | 0.000 | 0.000 | 0.021 | 0.000 | 0.000 | 0.000 | 0.007 |
| 469.2 | B2 | 0.0000 0.4422 0.0000 | 0.000 | 0.098 | 0.000 | 0.000 | 0.000 | 0.000 | 0.033 |
| 486.5 | B3 | -0.0974 0.0000 0.0000 | 0.004 | 0.000 | 0.000 | 0.000 | 0.000 | 0.000 | 0.001 |
| 503.2 | B1 | 0.0000 0.0000 0.1686 | 0.000 | 0.000 | 0.012 | 0.000 | 0.000 | 0.000 | 0.004 |
| 591.4 | B2 | 0.0000 0.6348 0.0000 | 0.000 | 0.127 | 0.000 | 0.000 | 0.000 | 0.000 | 0.042 |
| 653.1 | B3 | 0.4000 0.0000 0.0000 | 0.041 | 0.000 | 0.000 | 0.000 | 0.000 | 0.000 | 0.014 |
| 659.6 | B1 | 0.0000 0.0000 -0.0791 | 0.000 | 0.000 | 0.002 | 0.000 | 0.000 | 0.000 | 0.001 |
| 679.6 | B3 | 0.1973 0.0000 0.0000 | 0.009 | 0.000 | 0.000 | 0.000 | 0.000 | 0.000 | 0.003 |
| 683.8 | B2 | 0.0000 -0.0211 0.0000 | 0.000 | 0.000 | 0.000 | 0.000 | 0.000 | 0.000 | 0.000 |
| 715.8 | B1 | 0.0000 0.0000 0.1612 | 0.000 | 0.000 | 0.006 | 0.000 | 0.000 | 0.000 | 0.002 |
| 718.6 | B2 | 0.0000 -0.4517 0.0000 | 0.000 | 0.043 | 0.000 | 0.000 | 0.000 | 0.000 | 0.014 |
| 732.7 | B2 | 0.0000 -0.1793 0.0000 | 0.000 | 0.007 | 0.000 | 0.000 | 0.000 | 0.000 | 0.002 |
| 741.9 | B3 | 0.1868 0.0000 0.0000 | 0.007 | 0.000 | 0.000 | 0.000 | 0.000 | 0.000 | 0.002 |
| 754.3 | B1 | 0.0000 0.0000 -0.4820 | 0.000 | 0.000 | 0.045 | 0.000 | 0.000 | 0.000 | 0.015 |
| 982.5 | B3 | -0.0711 0.0000 0.0000 | 0.001 | 0.000 | 0.000 | 0.000 | 0.000 | 0.000 | 0.000 |
| 985.6 | B2 | 0.0000 0.4186 0.0000 | 0.000 | 0.020 | 0.000 | 0.000 | 0.000 | 0.000 | 0.007 |
| 991.5 | B1 | 0.0000 0.0000 -0.2011 | 0.000 | 0.000 | 0.005 | 0.000 | 0.000 | 0.000 | 0.002 |
| 1187.3 | B2 | 0.0000 2.0243 0.0000 | 0.000 | 0.320 | 0.000 | 0.000 | 0.000 | 0.000 | 0.107 |
| 1203.3 | B1 | 0.0000 0.0000 1.3303 | 0.000 | 0.000 | 0.134 | 0.000 | 0.000 | 0.000 | 0.045 |
| 1232.5 | B3 | -0.7040 0.0000 0.0000 | 0.036 | 0.000 | 0.000 | 0.000 | 0.000 | 0.000 | 0.012 |
| 1323.1 | B1 | 0.0000 0.0000 -1.8376 | 0.000 | 0.000 | 0.212 | 0.000 | 0.000 | 0.000 | 0.071 |
| 1336.4 | B2 | 0.0000 -1.5938 0.0000 | 0.000 | 0.156 | 0.000 | 0.000 | 0.000 | 0.000 | 0.052 |
| 1373.8 | B3 | 0.7166 0.0000 0.0000 | 0.030 | 0.000 | 0.000 | 0.000 | 0.000 | 0.000 | 0.010 |

With ε∞, the static permittivity is:

```
4.857  0.000  0.000
0.000  5.897  0.000
0.000  0.000  6.034
```

Its principal values are 4.86, 5.90 and 6.03, with a mean of 5.60, of which the lattice gives 37%. It is the value at fixed cell shape, harmonic and at 0 K.

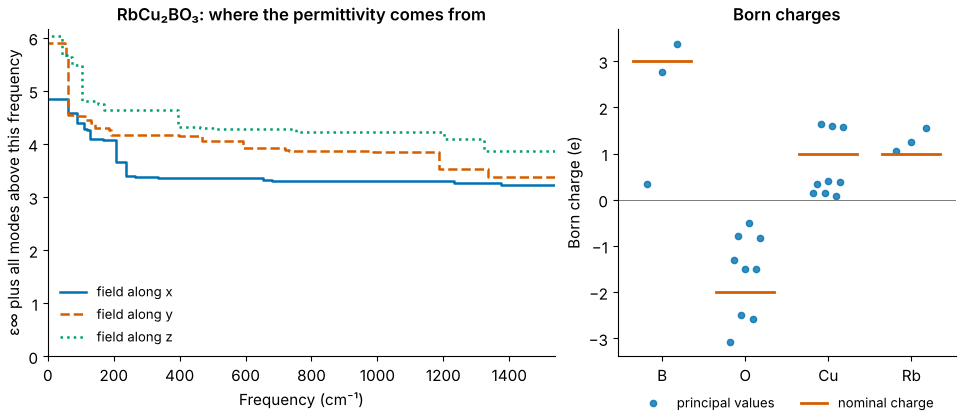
Left: the diagonal entries of the permittivity of polymorph S3 of RbCu2BO3, as ε∞ plus what each real polar mode adds, summed from the highest mode down, so that they reach the static values at zero frequency. Right: the three principal values of the Born charge of each site, by element.

## Longitudinal modes

A long longitudinal wave of polarisation carries its own field, which stiffens it. For a wave along the unit vector q, the dynamical matrix gains 4π(e²/4πε₀) (q·p)(q·p)′/(V q·ε∞·q) between any two polar modes. The table has the polar modes' frequencies in cm⁻¹, in order, without that field and for waves along each axis. A row needn't be one mode throughout, since the field mixes them.

| No field | q along x | q along y | q along z |
| --- | --- | --- | --- |
| 43.1 | 43.2 | 43.1 | 43.1 |
| 44.1 | 44.1 | 44.1 | 45.4 |
| 51.0 | 51.0 | 51.1 | 51.0 |
| 55.3 | 55.3 | 56.0 | 55.3 |
| 58.3 | 58.3 | 58.3 | 58.5 |
| 60.7 | 62.3 | 60.7 | 60.7 |
| 62.7 | 62.7 | 70.1 | 62.7 |
| 73.4 | 73.4 | 73.4 | 74.4 |
| 79.2 | 79.2 | 79.5 | 79.2 |
| 89.2 | 91.0 | 89.2 | 89.2 |
| 103.5 | 103.5 | 103.5 | 109.9 |
| 109.9 | 111.1 | 109.9 | 110.5 |
| 111.6 | 111.6 | 112.5 | 111.6 |
| 117.0 | 117.0 | 117.0 | 117.0 |
| 120.0 | 120.2 | 120.0 | 120.0 |
| 120.8 | 120.8 | 120.8 | 120.8 |
| 127.7 | 128.3 | 127.7 | 127.7 |
| 128.3 | 130.1 | 128.3 | 128.3 |
| 130.1 | 130.4 | 130.5 | 130.1 |
| 130.5 | 130.5 | 131.0 | 130.5 |
| 141.8 | 141.8 | 143.3 | 141.8 |
| 150.1 | 150.1 | 150.3 | 150.1 |
| 151.0 | 151.0 | 151.0 | 152.0 |
| 168.4 | 169.0 | 168.4 | 168.4 |
| 170.9 | 170.9 | 170.9 | 173.0 |
| 186.4 | 186.4 | 187.0 | 186.4 |
| 189.0 | 189.0 | 189.0 | 189.0 |
| 191.4 | 191.4 | 193.8 | 191.4 |
| 205.9 | 214.7 | 205.9 | 205.9 |
| 215.3 | 215.3 | 215.3 | 215.3 |
| 227.3 | 227.3 | 227.8 | 227.3 |
| 238.6 | 251.2 | 238.6 | 238.6 |
| 265.8 | 266.4 | 265.8 | 265.8 |
| 282.5 | 282.5 | 282.5 | 282.8 |
| 334.7 | 335.8 | 334.7 | 334.7 |
| 373.3 | 373.5 | 373.3 | 373.3 |
| 394.4 | 394.4 | 394.4 | 397.6 |
| 397.6 | 397.6 | 398.1 | 408.5 |
| 461.5 | 461.5 | 461.5 | 462.9 |
| 469.2 | 469.2 | 474.5 | 469.2 |
| 486.5 | 486.8 | 486.5 | 486.5 |
| 503.2 | 503.2 | 503.2 | 504.0 |
| 591.4 | 591.4 | 600.6 | 591.4 |
| 653.1 | 657.0 | 653.1 | 653.1 |
| 659.6 | 659.6 | 659.6 | 659.7 |
| 679.6 | 680.7 | 679.6 | 679.6 |
| 683.8 | 683.8 | 683.8 | 683.8 |
| 715.8 | 715.8 | 715.8 | 716.2 |
| 718.6 | 718.6 | 722.4 | 718.6 |
| 732.7 | 732.7 | 733.6 | 732.7 |
| 741.9 | 742.7 | 741.9 | 741.9 |
| 754.3 | 754.3 | 754.3 | 758.3 |
| 982.5 | 982.6 | 982.5 | 982.5 |
| 985.6 | 985.6 | 987.8 | 985.6 |
| 991.5 | 991.5 | 991.5 | 992.0 |
| 1187.3 | 1187.3 | 1203.3 | 1187.3 |
| 1203.3 | 1203.3 | 1230.7 | 1218.8 |
| 1232.5 | 1239.1 | 1232.5 | 1232.5 |
| 1323.1 | 1323.1 | 1323.1 | 1336.4 |
| 1336.4 | 1336.4 | 1373.8 | 1364.4 |
| 1373.8 | 1380.5 | 1379.6 | 1373.8 |

The Lyddane–Sachs–Teller relation checks the bookkeeping: the product of the squared frequencies with the field, over that without it, has to equal ε(0)/ε∞ along q. Along x the product is 1.500, and 4.857/3.237 = 1.500. Along y the product is 1.743, and 5.897/3.382 = 1.743. Along z the product is 1.556, and 6.034/3.878 = 1.556.

Over all directions the highest polar vibration reaches 1381 cm⁻¹, against 1374 without the field.

## Error bars

The response was calculated again on the same structure in HSE06, from a mesh of 3×3×2, to see how much rests on the functional. That run printed:

```
  ε∞ (high-frequency dielectric tensor):
        2.934813     0.000000     0.000000
        0.000000     3.067749     0.000000
        0.000000     0.000000     3.387535
  Born effective charges Z* (e; rows j = field, columns β = displacement):
    site 0:
         0.68629   -0.92129   -0.44872
        -0.64039    3.00409    0.45472
        -0.21078   -0.37471    2.77263
    site 1:
         0.68629    0.92129    0.44872
         0.64039    3.00409    0.45472
         0.21078   -0.37471    2.77263
    site 2:
         0.68629   -0.92129    0.44872
        -0.64039    3.00409   -0.45472
         0.21078    0.37471    2.77263
    site 3:
         0.68629    0.92129   -0.44872
         0.64039    3.00409   -0.45472
        -0.21078    0.37471    2.77263
    site 4:
        -1.07390    0.76526   -0.23517
         0.50446   -2.59351    0.50224
        -0.13896    0.30009   -1.45283
    site 5:
        -1.07390   -0.76526    0.23517
        -0.50446   -2.59351    0.50224
         0.13896    0.30009   -1.45283
    site 6:
        -0.65097   -0.44490   -0.25157
        -0.11559   -2.02790   -0.49093
        -0.07828   -0.40928   -1.85792
    site 7:
        -0.98048    0.30685   -0.33014
         0.18148   -1.50748    0.52070
        -0.11539    0.00448   -2.43704
    site 8:
        -0.98048   -0.30685    0.33014
        -0.18148   -1.50748    0.52070
         0.11539    0.00448   -2.43704
    site 9:
        -0.65097    0.44490    0.25157
         0.11559   -2.02790   -0.49093
         0.07828   -0.40928   -1.85792
    site 10:
        -0.65097   -0.44490    0.25157
        -0.11559   -2.02790    0.49093
         0.07828    0.40928   -1.85792
    site 11:
        -0.98048    0.30685    0.33014
         0.18148   -1.50748   -0.52070
         0.11539   -0.00448   -2.43704
    site 12:
        -0.65097    0.44490   -0.25157
         0.11559   -2.02790    0.49093
        -0.07828    0.40928   -1.85792
    site 13:
        -0.98048   -0.30685   -0.33014
        -0.18148   -1.50748   -0.52070
        -0.11539   -0.00448   -2.43704
    site 14:
        -1.07390    0.76526    0.23517
         0.50446   -2.59351   -0.50224
         0.13896   -0.30009   -1.45283
    site 15:
        -1.07390   -0.76526   -0.23517
        -0.50446   -2.59351   -0.50224
        -0.13896   -0.30009   -1.45283
    site 16:
         0.39593    0.00000    0.00000
         0.00000    0.25698    0.28383
         0.00000    0.26892    1.51628
    site 17:
         0.21580    0.00000    0.00000
         0.00000    0.89155   -0.56320
         0.00000   -0.51666    1.06506
    site 18:
         0.39593    0.00000    0.00000
        -0.00000    0.25698   -0.28383
         0.00000   -0.26892    1.51628
    site 19:
         0.21580    0.00000    0.00000
         0.00000    0.89155    0.56320
         0.00000    0.51666    1.06506
    site 20:
         0.21007    0.31263    0.01344
         0.22177    1.40997    0.22857
        -0.01162    0.22673    0.45382
    site 21:
         0.21007   -0.31263   -0.01344
        -0.22177    1.40997    0.22857
         0.01162    0.22673    0.45382
    site 22:
         0.21007    0.31263   -0.01344
         0.22177    1.40997   -0.22857
         0.01162   -0.22673    0.45382
    site 23:
         0.21007   -0.31263    0.01344
        -0.22177    1.40997   -0.22857
        -0.01162   -0.22673    0.45382
    site 24:
         1.50313   -0.13960   -0.05954
        -0.10966    1.14058   -0.05941
        -0.04122   -0.10985    1.23066
    site 25:
         1.50313   -0.13960    0.05954
        -0.10966    1.14058    0.05941
         0.04122    0.10985    1.23066
    site 26:
         1.50313    0.13960   -0.05954
         0.10966    1.14058    0.05941
        -0.04122    0.10985    1.23066
    site 27:
         1.50313    0.13960    0.05954
         0.10966    1.14058   -0.05941
         0.04122   -0.10985    1.23066
  Z* charge neutrality: 1.383e-5 e pre-enforcement
```

Its mean ε∞ is 3.1300, and its Born charges differ from the first run's by at most 0.097 e.

The mean of ε∞ is 3.50 ± 0.02. Worked out again, it changes by 0.017 with ε∞ raised by the program's estimate of its error. With the field's response in HSE06 instead it is 3.13, which the error bar leaves out.

The mean static permittivity is 5.60 ± 0.16. Worked out again, it changes by 0.014 with every frequency raised by 0.15%, as the tests moved the first frozen mode, with its noise added in quadrature; by 0.152 with the Born charges raised by the program's estimate of their error; by 0.017 with ε∞ raised by the program's estimate of its error. In quadrature those give 0.154. With the field's response in HSE06 instead it is 5.25, which the error bar leaves out.

The error bars are numerical, and rounded up. They leave out the functional's own error, which is usually the larger, and all effects of temperature.

```
Our DFT code, r²SCAN, ε∞ and the Born charges: 28 atoms (C222_1 at rest), 4×4×3 k-points, 500 eV, 92 s on one NVIDIA H100 GPU
Our DFT code, HSE06, ε∞ and the Born charges: 28 atoms (C222_1 at rest), 3×3×2 k-points, 500 eV, 84 s on one NVIDIA H100 GPU
```

## Limits

The static value is harmonic, at 0 K and fixed cell shape, and leaves out any conduction by ions or electrons. The gap in r²SCAN is 1.91 eV. Such functionals usually make gaps too narrow, which makes ε∞ too high.
